# Thermal expansion and heat capacity: Ta4Se3O19, polymorph S1

The nominal charges in Ta4Se3O19 are Ta +5, Se +6 and O -2.

The phonons here are calculated in the learned interatomic potential that was used for the structure search.

A harmonic crystal doesn't expand. A real one does because its frequencies change with strain, so that straining it can lower the phonons' free energy at the cost of some elastic energy. Two routes are taken. The first expands to first order about the static structure, which gives every direction. The second finds the least of the free energy over several volumes, which also gives the bulk modulus against temperature, but it keeps the static shape of the cell at each volume. Neither includes the change of frequency that the phonons' own amplitudes bring.

## Polymorph S1

The structure (P1, 26 atoms) was taken from DFT and relaxed again in the learned potential, since phonons need a structure at rest in the forces that are used. Its volume went from 13.688 to 13.632 Å³ per atom, a change of −0.4%, and the furthest that an atom moved within the cell was 0.046 Å. The conventional cell is then a = 7.083, b = 7.103 and c = 8.213 Å, with α = 74.4°, β = 88.8° and γ = 63.7°.

The force constants come from moving each of the 26 atoms of the primitive cell by ±0.02 Å along three axes, in a supercell of 3042 atoms whose shortest repeat is 36.1 Å. On a mesh of 10×10×8 wave vectors, which avoids Γ, the frequencies reach 47.34 THz and average 11.82 THz. As interpolated, the lowest is imaginary, at 0.63i THz, and the 0.02% of the modes that are imaginary or under 0.1 THz are left out of every sum.

The softest interpolated modes were calculated again in supercells that hold their wave vectors, which are given in the conventional cell's reciprocal axes.

| q | Atoms in the supercell | Lowest mode as interpolated (THz) | Calculated directly (THz) |
| --- | --- | --- | --- |
| (−1/14, −1/14, 1/14) | 364 | 0.67i | 0.44 |
| (1/8, 0, −1/8) | 208 | 0.54i | 0.60 |

The mesh's modes are spread as follows, per atom of the crystal. Each mode is divided among the elements by their shares of its kinetic energy.

| Frequency (THz) | All | O | Se | Ta |
| --- | --- | --- | --- | --- |
| 0.00 to 1.58 | 0.0631 | 0.0160 | 0.0137 | 0.0334 |
| 1.58 to 3.16 | 0.2758 | 0.1124 | 0.0558 | 0.1075 |
| 3.16 to 4.73 | 0.3369 | 0.1896 | 0.0556 | 0.0917 |
| 4.73 to 6.31 | 0.3378 | 0.2038 | 0.0481 | 0.0859 |
| 6.31 to 7.89 | 0.2616 | 0.1764 | 0.0326 | 0.0526 |
| 7.89 to 9.47 | 0.2522 | 0.1950 | 0.0270 | 0.0302 |
| 9.47 to 11.05 | 0.2571 | 0.2204 | 0.0184 | 0.0183 |
| 11.05 to 12.63 | 0.1738 | 0.1479 | 0.0075 | 0.0184 |
| 12.63 to 14.20 | 0.1719 | 0.1458 | 0.0146 | 0.0115 |
| 14.20 to 15.78 | 0.1771 | 0.1480 | 0.0246 | 0.0045 |
| 15.78 to 17.36 | 0.0243 | 0.0236 | 0.0004 | 0.0003 |
| 17.36 to 18.94 | 0.0912 | 0.0882 | 0.0009 | 0.0021 |
| 18.94 to 20.52 | 0.0387 | 0.0356 | 0.0025 | 0.0006 |
| 20.52 to 22.10 | 0.0519 | 0.0459 | 0.0055 | 0.0005 |
| 22.10 to 23.67 | 0.0638 | 0.0555 | 0.0080 | 0.0004 |
| 23.67 to 25.25 | 0.0442 | 0.0392 | 0.0044 | 0.0006 |
| 25.25 to 26.83 | 0.0743 | 0.0651 | 0.0087 | 0.0005 |
| 26.83 to 28.41 | 0.1128 | 0.1051 | 0.0069 | 0.0007 |
| 28.41 to 29.99 | 0.0757 | 0.0700 | 0.0048 | 0.0009 |
| 29.99 to 31.56 | 0.0769 | 0.0703 | 0.0061 | 0.0006 |
| 45.77 to 47.35 | 0.0385 | 0.0385 | 0.0000 | 0.0000 |

### Heat capacity and entropy

With x = hν/kT, a mode adds k·x²eˣ/(eˣ − 1)² to the heat capacity, k[x/(eˣ − 1) − ln(1 − e⁻ˣ)] to the entropy, and hν/2 + kT ln(1 − e⁻ˣ) to the free energy. These are averaged over the mesh, and given per atom. The mean square frequency is 221.10 THz², which corresponds to a Debye temperature of (h/k)·√(5⟨ν²⟩/3) = 921 K.

| T (K) | Free energy (meV) | Energy (meV) | Entropy (k) | Cv (k) | Cv (J/(g K)) |
| --- | --- | --- | --- | --- | --- |
| 0 | 73.33 | 73.33 | 0.0000 | 0.0000 | 0.0000 |
| 30 | 73.28 | 73.46 | 0.0710 | 0.1741 | 0.0298 |
| 40 | 73.19 | 73.66 | 0.1373 | 0.2946 | 0.0504 |
| 50 | 73.04 | 73.97 | 0.2167 | 0.4220 | 0.0721 |
| 75 | 72.33 | 75.22 | 0.4478 | 0.7359 | 0.1258 |
| 100 | 71.10 | 77.12 | 0.6992 | 1.0189 | 0.1742 |
| 125 | 69.31 | 79.59 | 0.9535 | 1.2629 | 0.2159 |
| 150 | 66.99 | 82.54 | 1.2025 | 1.4697 | 0.2512 |
| 200 | 60.78 | 89.60 | 1.6723 | 1.7943 | 0.3067 |
| 250 | 52.64 | 97.88 | 2.0997 | 2.0334 | 0.3476 |
| 300 | 42.75 | 107.04 | 2.4871 | 2.2140 | 0.3784 |
| 350 | 31.26 | 116.89 | 2.8392 | 2.3525 | 0.4021 |
| 400 | 18.32 | 127.27 | 3.1607 | 2.4601 | 0.4205 |
| 450 | 4.06 | 138.06 | 3.4555 | 2.5448 | 0.4350 |
| 500 | −11.42 | 149.18 | 3.7273 | 2.6122 | 0.4465 |
| 600 | −45.68 | 172.14 | 4.2128 | 2.7105 | 0.4633 |
| 700 | −83.85 | 195.80 | 4.6360 | 2.7768 | 0.4747 |
| 800 | −125.44 | 219.94 | 5.0100 | 2.8233 | 0.4826 |
| 900 | −170.08 | 244.42 | 5.3446 | 2.8570 | 0.4884 |
| 1000 | −217.46 | 269.15 | 5.6469 | 2.8821 | 0.4926 |

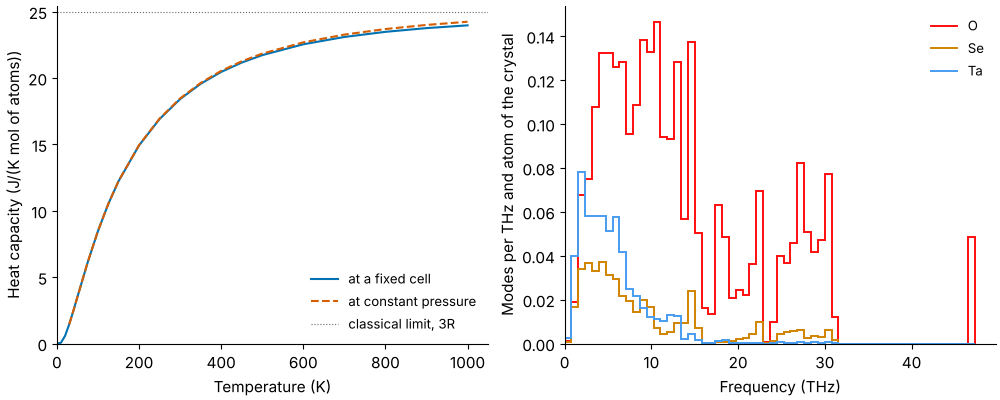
The lattice's heat capacity in S1 (left), and the density of the phonons from which it comes, divided among the elements by their shares of each mode's kinetic energy (right).

### Stiffness

The cell was strained by ±0.6% in each of the six Voigt directions, with shears as engineering strains, and its atoms were relaxed each time. x, y and z are the Cartesian axes in which the conventional cell's unit vectors are a = (1.000, 0.000, 0.000), b = (0.443, 0.897, 0.000), c = (0.021, 0.290, 0.957). Stresses are in GPa, and positive in tension.

| Strain | xx | yy | zz | yz | xz | xy | Energy (meV/atom) | Largest shift (Å) |
| --- | --- | --- | --- | --- | --- | --- | --- | --- |
| +xx | 0.762 | 0.248 | 0.309 | −0.014 | −0.010 | 0.004 | 0.196 | 0.016 |
| −xx | −0.774 | −0.243 | −0.311 | 0.014 | 0.009 | −0.011 | 0.198 | 0.017 |
| +yy | 0.245 | 0.842 | 0.289 | −0.058 | −0.020 | 0.015 | 0.215 | 0.024 |
| −yy | −0.244 | −0.833 | −0.289 | 0.058 | 0.019 | −0.016 | 0.214 | 0.026 |
| +zz | 0.307 | 0.288 | 0.887 | −0.139 | −0.099 | 0.015 | 0.227 | 0.020 |
| −zz | −0.314 | −0.291 | −0.886 | 0.136 | 0.103 | −0.013 | 0.227 | 0.021 |
| +yz | −0.013 | −0.057 | −0.138 | 0.351 | 0.069 | −0.015 | 0.091 | 0.011 |
| −yz | 0.014 | 0.059 | 0.137 | −0.351 | −0.068 | 0.017 | 0.091 | 0.011 |
| +xz | −0.010 | −0.021 | −0.100 | 0.067 | 0.236 | −0.022 | 0.061 | 0.022 |
| −xz | 0.010 | 0.019 | 0.102 | −0.069 | −0.235 | 0.020 | 0.061 | 0.023 |
| +xy | 0.007 | 0.014 | 0.014 | −0.016 | −0.020 | 0.303 | 0.079 | 0.013 |
| −xy | −0.009 | −0.017 | −0.014 | 0.016 | 0.022 | −0.307 | 0.079 | 0.014 |

Each column of the stiffness is the difference between two such stresses over 0.012. So C₁₁ = (0.762 − (−0.774))/0.012 = 128.1 GPa. Making the matrix symmetric and giving it the relaxed structure's symmetry changes no entry by more than 0.1 GPa.

| C (GPa) | xx | yy | zz | yz | xz | xy |
| --- | --- | --- | --- | --- | --- | --- |
| xx | 128.1 | 40.8 | 51.7 | −2.3 | −1.6 | 1.3 |
| yy | 40.8 | 139.6 | 48.2 | −9.6 | −3.3 | 2.6 |
| zz | 51.7 | 48.2 | 147.7 | −23.0 | −16.9 | 2.3 |
| yz | −2.3 | −9.6 | −23.0 | 58.5 | 11.4 | −2.7 |
| xz | −1.6 | −3.3 | −16.9 | 11.4 | 39.3 | −3.5 |
| xy | 1.3 | 2.6 | 2.3 | −2.7 | −3.5 | 50.8 |

Its least eigenvalue is 33.1 GPa, so it resists every strain. Its inverse is the compliance S, and one over the sum of S's upper left nine entries is the static bulk modulus under even pressure, 74.3 GPa.

### Grüneisen parameters

The force constants were calculated again in each of the twelve strained cells. A mode with eigenvector e and angular frequency ω then has γᵢ = −⟨e|∂D/∂εᵢ|e⟩/(2ω²) = −∂ln ω/∂εᵢ, where D is the dynamical matrix, and its volume parameter is the mean of γ along x, y and z. The optical modes at Γ are these. Modes within 0.005 THz share their mean. No separate long-range electric term is added to the phonons, so the splitting of longitudinal from transverse optical modes is missing at Γ and rough near it.

| Mode | THz | Mostly | γ xx | γ yy | γ zz | γ volume |
| --- | --- | --- | --- | --- | --- | --- |
| 4 | 1.80 | O 44% | 0.82 | 0.38 | −3.42 | −0.74 |
| 5 | 1.92 | Ta 70% | 0.44 | 5.48 | −2.66 | 1.09 |
| 6 | 2.26 | O 82% | 2.24 | 2.57 | 0.57 | 1.79 |
| 7 | 2.39 | Ta 40% | 0.25 | 1.65 | −1.08 | 0.27 |
| 8 | 2.69 | O 46% | −0.09 | 1.45 | 0.10 | 0.49 |
| 9 | 2.85 | O 44% | 0.93 | 1.58 | −0.27 | 0.75 |
| 10 | 3.26 | O 67% | 1.38 | 1.81 | 0.91 | 1.37 |
| 11 | 3.48 | O 49% | 0.59 | 0.15 | −0.38 | 0.12 |
| 12 | 3.57 | O 60% | 0.17 | −0.25 | 0.19 | 0.04 |
| 13 | 3.83 | O 44% | 0.19 | 0.03 | 0.67 | 0.30 |
| 14 | 4.02 | O 53% | 0.20 | 1.21 | 0.38 | 0.60 |
| 15 | 4.18 | O 60% | 0.11 | 1.60 | −0.88 | 0.28 |
| 16 | 4.46 | O 65% | 0.77 | 1.26 | 0.71 | 0.91 |
| 17 | 4.62 | O 48% | 0.87 | 1.32 | 0.41 | 0.87 |
| 18 | 4.67 | O 53% | 0.30 | 0.36 | 0.11 | 0.26 |
| 19 | 4.83 | O 71% | 1.00 | 1.23 | 0.06 | 0.76 |
| 20 | 5.05 | O 58% | 1.35 | 0.51 | 0.37 | 0.74 |
| 21 | 5.08 | O 74% | 1.00 | 0.61 | −0.36 | 0.41 |
| 22 | 5.35 | O 63% | 0.32 | 0.99 | 0.51 | 0.61 |
| 23 | 5.42 | O 62% | 1.50 | 1.09 | 0.93 | 1.17 |
| 24 | 5.87 | O 46% | 0.32 | 0.30 | 0.15 | 0.26 |
| 25 | 5.94 | O 58% | 0.93 | 0.47 | 0.44 | 0.61 |
| 26 | 6.09 | O 59% | 0.60 | −0.18 | 0.73 | 0.38 |
| 27 | 6.17 | O 59% | 0.49 | 0.53 | 0.74 | 0.59 |
| 28 | 6.41 | O 71% | 0.31 | −0.32 | −0.25 | −0.09 |
| 29 | 6.72 | O 86% | 0.48 | −0.81 | −0.25 | −0.19 |
| 30 | 6.77 | O 66% | 0.49 | 0.33 | 0.59 | 0.47 |
| 31 | 7.00 | O 73% | 1.86 | 0.88 | 0.58 | 1.11 |
| 32 | 7.37 | O 61% | 0.28 | −0.24 | 0.45 | 0.17 |
| 33 | 7.77 | O 74% | 0.66 | −0.24 | −0.03 | 0.13 |
| 34 | 7.97 | O 70% | 0.42 | 0.30 | 1.07 | 0.60 |
| 35 | 8.12 | O 84% | 0.45 | −0.50 | 0.21 | 0.06 |
| 36 | 8.38 | O 78% | 0.46 | 0.43 | 0.81 | 0.57 |
| 37 | 8.88 | O 82% | 0.61 | 0.77 | 0.90 | 0.76 |
| 38 | 8.98 | O 86% | 0.24 | 0.30 | 0.09 | 0.21 |
| 39 | 9.04 | O 64% | 0.97 | 0.45 | 0.19 | 0.53 |
| 40 | 9.52 | O 73% | 0.09 | 0.95 | 0.49 | 0.51 |
| 41 | 9.80 | O 72% | 0.67 | 0.14 | 0.38 | 0.40 |
| 42 | 9.86 | O 81% | 0.35 | 0.25 | 0.39 | 0.33 |
| 43 | 10.07 | O 83% | 0.57 | 0.37 | 0.64 | 0.52 |
| 44 | 10.28 | O 91% | 0.40 | 0.32 | 0.32 | 0.35 |
| 45 | 10.59 | O 91% | 0.61 | 0.50 | 0.64 | 0.58 |
| 46 | 10.66 | O 84% | 0.79 | 1.00 | 0.39 | 0.73 |
| 47 | 10.78 | O 87% | 0.77 | 0.50 | 0.97 | 0.75 |
| 48 | 11.39 | O 93% | 0.30 | 0.17 | 0.44 | 0.30 |
| 49 | 11.78 | O 85% | 0.89 | 0.92 | 1.04 | 0.95 |
| 50 | 12.08 | O 77% | 0.76 | 0.72 | 0.84 | 0.77 |
| 51 | 12.40 | O 87% | 1.12 | 1.15 | 0.62 | 0.96 |
| 52 | 12.56 | O 83% | 0.77 | 0.83 | 0.83 | 0.81 |
| 53 | 12.95 | O 83% | 0.69 | 1.49 | 0.99 | 1.06 |
| 54 | 13.12 | O 86% | 0.83 | 0.51 | 0.73 | 0.69 |
| 55 | 13.68 | O 78% | 0.31 | 0.11 | 0.57 | 0.33 |
| 56 | 14.17 | O 86% | 0.33 | 0.68 | 1.37 | 0.79 |
| 57 | 14.39 | O 79% | 0.29 | 0.25 | 0.69 | 0.41 |
| 58 | 14.75 | O 90% | 0.59 | 0.50 | 0.36 | 0.48 |
| 59 | 14.91 | O 87% | 1.17 | 1.42 | 0.54 | 1.04 |
| 60 | 14.92 | O 83% | 0.24 | 0.35 | 0.75 | 0.45 |
| 61 | 16.11 | O 97% | 2.12 | 3.29 | 0.49 | 1.97 |
| 62 | 17.82 | O 97% | 1.29 | 1.40 | 1.67 | 1.45 |
| 63 | 18.28 | O 95% | 1.28 | 0.94 | 1.24 | 1.15 |
| 64 | 18.69 | O 97% | 1.27 | 1.67 | 1.22 | 1.39 |
| 65 | 20.46 | O 91% | 0.67 | 1.04 | 1.94 | 1.22 |
| 66 | 21.39 | O 87% | 0.48 | 0.35 | 0.73 | 0.52 |
| 67 | 22.21 | O 87% | 0.20 | 0.67 | 0.72 | 0.53 |
| 68 | 22.85 | O 86% | 0.44 | 0.42 | 0.43 | 0.43 |
| 69 | 25.64 | O 86% | 0.56 | 0.34 | 0.88 | 0.59 |
| 70 | 26.08 | O 84% | 0.40 | 0.40 | 0.33 | 0.37 |
| 71 | 26.68 | O 89% | 0.39 | 0.32 | 0.47 | 0.39 |
| 72 | 27.09 | O 92% | −0.04 | 0.07 | 0.39 | 0.14 |
| 73 | 27.97 | O 98% | 0.33 | 0.08 | 0.40 | 0.27 |
| 74 | 28.28 | O 93% | 0.27 | 0.36 | 0.57 | 0.40 |
| 75 | 29.73 | O 96% | 0.46 | 0.80 | 0.34 | 0.53 |
| 76 | 30.02 | O 93% | 0.37 | 0.40 | 0.56 | 0.44 |
| 77 | 30.64 | O 90% | 0.04 | 0.07 | 0.44 | 0.18 |
| 78 | 47.32 | O 100% | −0.01 | 0.08 | 0.03 | 0.03 |

Over the whole mesh, with the branches numbered by frequency at each wave vector:

| Branch | Range (THz) | Mean γ | Its standard deviation | Heat capacity at 300 K (k) | Mostly |
| --- | --- | --- | --- | --- | --- |
| 1 | 0.63i to 1.59 | −0.41 | 0.93 | 0.986 | Ta 53% |
| 2 | 0.20i to 1.82 | −0.24 | 0.49 | 0.993 | Ta 53% |
| 3 | 0.54 to 1.97 | −0.12 | 0.66 | 0.993 | Ta 50% |
| 4 | 1.65 to 2.23 | 0.05 | 0.67 | 0.991 | Ta 45% |
| 5 | 1.85 to 2.42 | 0.55 | 0.63 | 0.990 | O 45% |
| 6 | 2.12 to 2.60 | 0.66 | 0.61 | 0.988 | O 52% |
| 7 | 2.37 to 2.81 | 0.13 | 0.51 | 0.986 | O 41% |
| 8 | 2.57 to 2.99 | 0.39 | 0.38 | 0.984 | O 45% |
| 9 | 2.75 to 3.40 | 0.26 | 0.32 | 0.980 | O 45% |
| 10 | 3.00 to 3.57 | 0.41 | 0.32 | 0.977 | O 52% |
| 11 | 3.24 to 3.76 | 0.40 | 0.37 | 0.974 | O 52% |
| 12 | 3.49 to 3.87 | 0.24 | 0.34 | 0.971 | O 55% |
| 13 | 3.72 to 4.05 | 0.42 | 0.30 | 0.969 | O 56% |
| 14 | 3.81 to 4.28 | 0.48 | 0.29 | 0.966 | O 53% |
| 15 | 4.00 to 4.44 | 0.51 | 0.34 | 0.963 | O 55% |
| 16 | 4.28 to 4.56 | 0.71 | 0.39 | 0.959 | O 62% |
| 17 | 4.45 to 4.81 | 0.80 | 0.31 | 0.957 | O 63% |
| 18 | 4.53 to 4.93 | 0.49 | 0.21 | 0.954 | O 58% |
| 19 | 4.75 to 5.23 | 0.48 | 0.27 | 0.950 | O 58% |
| 20 | 4.96 to 5.29 | 0.55 | 0.32 | 0.946 | O 64% |
| 21 | 5.12 to 5.41 | 0.76 | 0.27 | 0.943 | O 66% |
| 22 | 5.31 to 5.57 | 0.58 | 0.26 | 0.939 | O 60% |
| 23 | 5.46 to 5.74 | 0.36 | 0.24 | 0.935 | O 55% |
| 24 | 5.73 to 5.93 | 0.42 | 0.21 | 0.930 | O 58% |
| 25 | 5.88 to 6.11 | 0.36 | 0.22 | 0.927 | O 59% |
| 26 | 6.02 to 6.25 | 0.36 | 0.20 | 0.923 | O 61% |
| 27 | 6.17 to 6.50 | 0.38 | 0.26 | 0.919 | O 65% |
| 28 | 6.35 to 6.72 | 0.16 | 0.19 | 0.914 | O 68% |
| 29 | 6.53 to 6.87 | 0.13 | 0.21 | 0.909 | O 68% |
| 30 | 6.77 to 7.10 | 0.24 | 0.24 | 0.903 | O 67% |
| 31 | 6.95 to 7.30 | 0.51 | 0.26 | 0.898 | O 67% |
| 32 | 7.27 to 7.72 | 0.44 | 0.21 | 0.888 | O 68% |
| 33 | 7.50 to 7.90 | 0.38 | 0.16 | 0.882 | O 69% |
| 34 | 7.73 to 8.17 | 0.41 | 0.13 | 0.876 | O 73% |
| 35 | 8.07 to 8.43 | 0.37 | 0.26 | 0.866 | O 75% |
| 36 | 8.31 to 8.78 | 0.63 | 0.18 | 0.859 | O 75% |
| 37 | 8.60 to 9.00 | 0.34 | 0.19 | 0.851 | O 79% |
| 38 | 8.89 to 9.29 | 0.47 | 0.13 | 0.842 | O 77% |
| 39 | 9.05 to 9.48 | 0.34 | 0.15 | 0.837 | O 81% |
| 40 | 9.28 to 9.63 | 0.39 | 0.16 | 0.830 | O 81% |
| 41 | 9.48 to 9.84 | 0.51 | 0.17 | 0.822 | O 79% |
| 42 | 9.68 to 10.02 | 0.37 | 0.14 | 0.817 | O 83% |
| 43 | 9.95 to 10.26 | 0.43 | 0.14 | 0.807 | O 86% |
| 44 | 10.23 to 10.42 | 0.41 | 0.13 | 0.801 | O 88% |
| 45 | 10.48 to 10.76 | 0.55 | 0.16 | 0.791 | O 91% |
| 46 | 10.66 to 10.93 | 0.67 | 0.15 | 0.783 | O 89% |
| 47 | 10.81 to 11.34 | 0.63 | 0.10 | 0.775 | O 87% |
| 48 | 11.32 to 11.59 | 0.55 | 0.13 | 0.762 | O 89% |
| 49 | 11.53 to 12.02 | 0.75 | 0.09 | 0.749 | O 83% |
| 50 | 11.81 to 12.27 | 0.83 | 0.06 | 0.740 | O 82% |
| 51 | 12.27 to 12.67 | 0.81 | 0.09 | 0.724 | O 85% |
| 52 | 12.59 to 12.97 | 0.82 | 0.06 | 0.713 | O 85% |
| 53 | 12.95 to 13.26 | 0.72 | 0.09 | 0.701 | O 85% |
| 54 | 13.12 to 13.37 | 0.85 | 0.09 | 0.696 | O 86% |
| 55 | 13.68 to 14.01 | 0.48 | 0.08 | 0.674 | O 84% |
| 56 | 14.07 to 14.32 | 0.67 | 0.13 | 0.661 | O 83% |
| 57 | 14.27 to 14.62 | 0.42 | 0.08 | 0.653 | O 81% |
| 58 | 14.65 to 14.97 | 0.41 | 0.07 | 0.639 | O 84% |
| 59 | 14.84 to 15.07 | 0.43 | 0.10 | 0.634 | O 84% |
| 60 | 14.94 to 15.36 | 0.85 | 0.05 | 0.622 | O 86% |
| 61 | 15.81 to 17.86 | 1.95 | 0.32 | 0.560 | O 97% |
| 62 | 17.60 to 18.23 | 1.50 | 0.10 | 0.528 | O 97% |
| 63 | 18.21 to 18.80 | 1.34 | 0.14 | 0.506 | O 96% |
| 64 | 18.93 to 20.47 | 1.19 | 0.09 | 0.461 | O 92% |
| 65 | 20.51 to 21.63 | 0.76 | 0.09 | 0.414 | O 89% |
| 66 | 21.38 to 22.37 | 0.54 | 0.04 | 0.386 | O 88% |
| 67 | 22.21 to 22.83 | 0.49 | 0.03 | 0.374 | O 87% |
| 68 | 22.91 to 25.48 | 0.59 | 0.09 | 0.313 | O 89% |
| 69 | 25.03 to 26.02 | 0.53 | 0.09 | 0.291 | O 87% |
| 70 | 25.97 to 26.64 | 0.39 | 0.03 | 0.272 | O 88% |
| 71 | 26.63 to 27.12 | 0.23 | 0.06 | 0.256 | O 91% |
| 72 | 27.09 to 27.94 | 0.32 | 0.06 | 0.246 | O 94% |
| 73 | 27.94 to 28.26 | 0.37 | 0.04 | 0.231 | O 94% |
| 74 | 28.26 to 29.29 | 0.36 | 0.07 | 0.214 | O 91% |
| 75 | 29.29 to 29.85 | 0.48 | 0.05 | 0.200 | O 94% |
| 76 | 29.99 to 30.36 | 0.46 | 0.03 | 0.190 | O 94% |
| 77 | 30.59 to 31.43 | 0.18 | 0.02 | 0.180 | O 89% |
| 78 | 47.30 to 47.34 | 0.02 | 0.00 | 0.030 | O 100% |

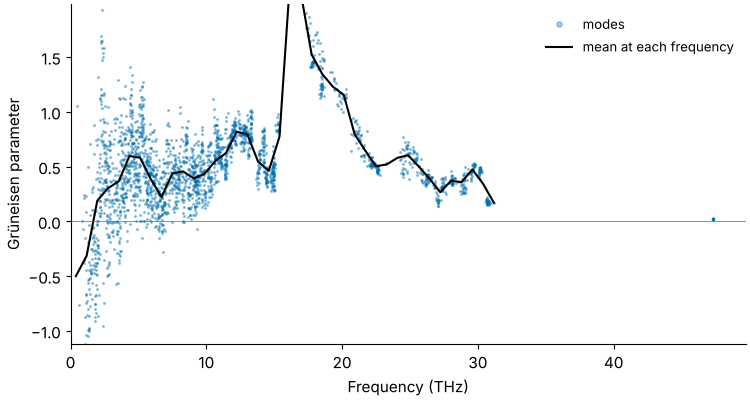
The volume Grüneisen parameters of 2,500 modes of S1 picked at random from the mesh, of which 32 lie outside the plot. A positive one softens as the crystal swells. Modes with a negative one hold 9.6% of the heat capacity at 300 K.

### Expansion to first order

Warming at a fixed cell builds up a thermal pressure, positive in compression, whose slope with temperature is Σ c·γᵢ/V over the modes, where c is a mode's heat capacity. Letting the cell yield turns that into α = S·Σ c·γ/V. At 300 K, Cv = 2.2140 k per atom and V = 13.632 Å³ per atom, so Cv/V = 2.2424 MPa/K.

| Direction | γ, weighted by heat capacity | Thermal pressure's slope (MPa/K) | α (10⁻⁶/K) |
| --- | --- | --- | --- |
| xx | 0.602 | 1.351 | 8.83 |
| yy | 0.522 | 1.169 | 6.01 |
| zz | 0.298 | 0.667 | −0.64 |
| yz | 0.017 | 0.039 | 2.75 |
| xz | −0.073 | −0.163 | −3.88 |
| xy | 0.136 | 0.305 | 5.37 |

The first three add up to a volume coefficient of 14.2×10⁻⁶/K, and the shears are engineering strains. The tensor's principal values are −1.5, 5.2, 10.5×10⁻⁶/K. Zero-point motion alone swells the static cell by 0.59% in volume. The heat capacity at constant pressure adds T·V·α·C·α, which is 0.0062 k per atom at 300 K.

| T (K) | γ = αBV/Cv | α along a (10⁻⁶/K) | along b | along c | α volume | Volume over the static one (%) | Cp (J/(K mol of atoms)) |
| --- | --- | --- | --- | --- | --- | --- | --- |
| 30 | 0.199 | 1.10 | 1.30 | −0.84 | 0.47 | 0.590 | 1.448 |
| 40 | 0.268 | 1.70 | 2.12 | −1.10 | 1.08 | 0.591 | 2.450 |
| 50 | 0.308 | 2.28 | 2.85 | −1.26 | 1.77 | 0.592 | 3.509 |
| 75 | 0.357 | 3.62 | 4.27 | −1.37 | 3.58 | 0.599 | 6.121 |
| 100 | 0.383 | 4.75 | 5.26 | −1.25 | 5.32 | 0.610 | 8.477 |
| 125 | 0.403 | 5.68 | 6.02 | −1.02 | 6.94 | 0.625 | 10.509 |
| 150 | 0.420 | 6.43 | 6.63 | −0.75 | 8.41 | 0.645 | 12.233 |
| 200 | 0.445 | 7.54 | 7.56 | −0.21 | 10.89 | 0.693 | 14.942 |
| 250 | 0.461 | 8.30 | 8.22 | 0.26 | 12.78 | 0.753 | 16.944 |
| 300 | 0.471 | 8.83 | 8.70 | 0.65 | 14.21 | 0.820 | 18.459 |
| 350 | 0.477 | 9.21 | 9.05 | 0.96 | 15.28 | 0.894 | 19.626 |
| 400 | 0.480 | 9.49 | 9.32 | 1.20 | 16.10 | 0.973 | 20.537 |
| 450 | 0.483 | 9.69 | 9.53 | 1.40 | 16.73 | 1.055 | 21.257 |
| 500 | 0.484 | 9.85 | 9.69 | 1.55 | 17.23 | 1.140 | 21.834 |
| 600 | 0.485 | 10.07 | 9.92 | 1.78 | 17.93 | 1.316 | 22.683 |
| 700 | 0.486 | 10.21 | 10.07 | 1.93 | 18.39 | 1.497 | 23.266 |
| 800 | 0.486 | 10.30 | 10.17 | 2.04 | 18.70 | 1.683 | 23.684 |
| 900 | 0.486 | 10.37 | 10.24 | 2.12 | 18.93 | 1.871 | 23.995 |
| 1000 | 0.486 | 10.42 | 10.30 | 2.17 | 19.09 | 2.061 | 24.234 |

Under 30 K the mesh is too coarse for the few modes that count.

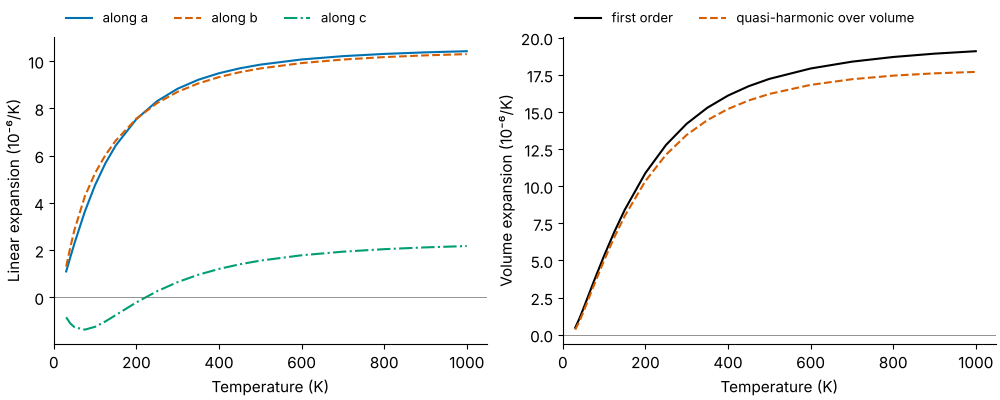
The coefficients of thermal expansion of S1, along the conventional cell's axes to first order (left) and of its volume (right). The quasi-harmonic curve ends where its least free energy leaves the volumes in the fit, or at 1,000 K.

### The quasi-harmonic approximation over volume

At each of these volumes the cell's shape and the atoms were relaxed in the static potential, and the phonons were calculated again. Energies are in meV per atom, the static one being measured from the static minimum.

| Change (%) | Volume (Å³/atom) | Static energy | Static pressure (GPa) | Lowest mode (THz) | Mean (THz) | Phonons' free energy at 0 K | 300 K | 600 K | 900 K | In the fit |
| --- | --- | --- | --- | --- | --- | --- | --- | --- | --- | --- |
| −3.5 | 13.154 | 3.92 | 2.651 | 0.63i | 12.028 | 74.62 | 44.53 | −42.83 | −166.02 | yes |
| −2.0 | 13.359 | 1.27 | 1.502 | 0.63i | 11.940 | 74.07 | 43.77 | −44.05 | −167.76 | yes |
| −1.0 | 13.495 | 0.32 | 0.747 | 0.64i | 11.880 | 73.70 | 43.26 | −44.86 | −168.91 | yes |
| 0.0 | 13.632 | 0.00 | 0.000 | 0.63i | 11.820 | 73.33 | 42.75 | −45.68 | −170.08 | yes |
| 1.0 | 13.768 | 0.32 | −0.739 | 0.63i | 11.760 | 72.95 | 42.22 | −46.54 | −171.29 | yes |
| 2.0 | 13.904 | 1.25 | −1.462 | 0.63i | 11.700 | 72.58 | 41.68 | −47.40 | −172.53 | yes |
| 3.5 | 14.109 | 3.77 | −2.453 | 0.64i | 11.624 | 72.11 | 41.02 | −48.48 | −174.07 | yes |
| 5.0 | 14.313 | 7.47 | −3.344 | 0.62i | 11.570 | 71.78 | 40.55 | −49.24 | −175.15 | yes |
| 7.0 | 14.586 | 14.14 | −4.476 | 0.63i | 11.497 | 71.32 | 39.81 | −50.49 | −176.96 | yes |
| 9.5 | 14.927 | 25.03 | −5.734 | 0.61i | 11.405 | 70.75 | 38.74 | −52.36 | −179.68 | yes |

Modes that are imaginary or under 0.1 THz are left out of the sums, and take their entropy with them. So the fit uses the longest run of volumes round the static one in which a real lowest mode keeps a third of its frequency, the share that is left out changes by under 0.05%, the cell relaxed, and the results lie on smooth curves.

The static energy is fitted by a third-order Birch–Murnaghan curve, which gives the calculated pressures within 0.11 GPa, and the phonons' free energy by a parabola, which misses it at 300 K by at most 0.118 meV per atom. Their sum F is least at the equilibrium volume. There B = V·∂²F/∂V², α = (∂s/∂V)/B with s the entropy, and Cp = Cv + T·V·B·α².

| T (K) | Volume (Å³/atom) | B (GPa) | α volume (10⁻⁶/K) | The same to first order | Cp (J/(K mol of atoms)) |
| --- | --- | --- | --- | --- | --- |
| 0 | 13.7007 | 74.7 | 0.0 | 0.0 | 0.000 |
| 50 | 13.7011 | 74.7 | 1.5 | 1.8 | 3.514 |
| 75 | 13.7015 | 74.6 | 3.3 | 3.6 | 6.131 |
| 100 | 13.7033 | 74.5 | 5.0 | 5.3 | 8.493 |
| 125 | 13.7051 | 74.4 | 6.6 | 6.9 | 10.529 |
| 150 | 13.7077 | 74.3 | 8.0 | 8.4 | 12.256 |
| 200 | 13.7139 | 74.2 | 10.3 | 10.9 | 14.967 |
| 250 | 13.7219 | 74.0 | 12.1 | 12.8 | 16.966 |
| 300 | 13.7303 | 73.9 | 13.5 | 14.2 | 18.477 |
| 350 | 13.7401 | 73.8 | 14.5 | 15.3 | 19.638 |
| 400 | 13.7503 | 73.7 | 15.2 | 16.1 | 20.543 |
| 450 | 13.7609 | 73.6 | 15.8 | 16.7 | 21.257 |
| 500 | 13.7720 | 73.5 | 16.2 | 17.2 | 21.827 |
| 600 | 13.7950 | 73.3 | 16.8 | 17.9 | 22.664 |
| 700 | 13.8185 | 73.2 | 17.2 | 18.4 | 23.236 |
| 800 | 13.8424 | 73.0 | 17.4 | 18.7 | 23.642 |
| 900 | 13.8668 | 72.9 | 17.6 | 18.9 | 23.942 |
| 1000 | 13.8912 | 72.8 | 17.7 | 19.1 | 24.170 |

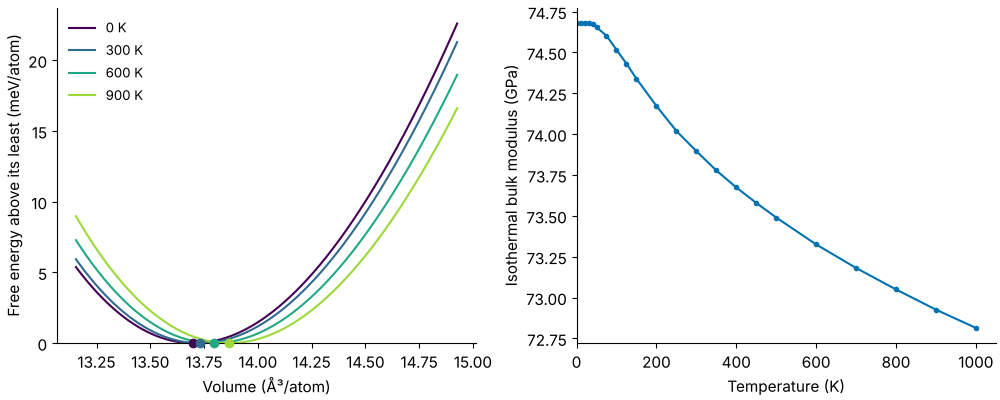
The fitted quasi-harmonic free energy of S1 against volume, each curve measured from its own lowest value, with a dot on each minimum that lies inside the range (left). The bulk modulus is the curvature at the minimum (right).

### Error bars

The first-order calculation was repeated with a supercell of 1352 atoms, a mesh of 6×6×6 and strains of ±1.0%. Its lowest mode is 0.19i THz. At 300 K the two runs give the following.

| Run | α along a (10⁻⁶/K) | along b | along c | α volume | γ = αBV/Cv | Static B (GPa) | Cp (J/(K mol of atoms)) | Entropy (J/(K mol of atoms)) |
| --- | --- | --- | --- | --- | --- | --- | --- | --- |
| Main | 8.83 | 8.70 | 0.65 | 14.21 | 0.47 | 74.34 | 18.46 | 20.68 |
| Repeated | 8.96 | 8.74 | 0.65 | 14.41 | 0.48 | 74.24 | 18.46 | 20.69 |

The fit over volume was repeated without an outer volume.

| Fit | B (GPa) | α volume (10⁻⁶/K) |
| --- | --- | --- |
| All volumes | 73.90 | 13.46 |
| Without the smallest | 75.13 | 13.05 |
| Without the largest | 74.68 | 13.38 |

The potential was tested against r²SCAN+rVV10 (with parallel spins, and no U) in a cell of 26 atoms of S1, at rest and with every atom moved at random by about 0.06 Å along each axis, one way and then the opposite way. The part of the forces that changes sign is harmonic, and the part that keeps its sign is anharmonic.

| Part | DFT's rms force (eV/Å) | The potential's over DFT's, by least squares | Rms miss |
| --- | --- | --- | --- |
| Harmonic | 1.6286 | 0.97 | 6% |
| Anharmonic | 0.5552 | 0.97 | 4% |

Scaling each set of constants to match DFT gives a further row. The expansion goes as the cubic constants over the square of the harmonic ones, γ as their plain ratio, B as the harmonic ones, and the entropy as −1.5R times their logarithm.

| Value | Source | Arithmetic | Change |
| --- | --- | --- | --- |
| Volume expansion, first order (10⁻⁶/K) | supercell, mesh and strain | 14.41 − 14.21 | 0.20 |
| Volume expansion, first order (10⁻⁶/K) | the two theories | 13.46 − 14.21 | −0.75 |
| Volume expansion, first order (10⁻⁶/K) | the potential against DFT | 14.21 × (0.97²/0.97 − 1) | −0.43 |
| Volume expansion, quasi-harmonic over volume (10⁻⁶/K) | the two theories | 14.21 − 13.46 | 0.75 |
| Volume expansion, quasi-harmonic over volume (10⁻⁶/K) | the fit's range | 13.05 − 13.46 | −0.41 |
| Volume expansion, quasi-harmonic over volume (10⁻⁶/K) | the potential against DFT | 13.46 × (0.97²/0.97 − 1) | −0.40 |
| Grüneisen parameter, αBV/Cv | supercell, mesh and strain | 0.48 − 0.47 | 0.01 |
| Grüneisen parameter, αBV/Cv | the two theories | −0.75 × 0.0332, which is BV/Cv in 10⁶ K | −0.02 |
| Grüneisen parameter, αBV/Cv | the potential against DFT | 0.47 × (0.97/0.97 − 1) | 0.00 |
| Cp (J/(K mol of atoms)) | supercell, mesh and strain | 18.46 − 18.46 | 0.00 |
| Cp (J/(K mol of atoms)) | the expansion's bar | 2 × 0.89/17.24 × 0.05, which is Cp − Cv; 17.24 is the sum of the principal expansions without their signs | 0.01 |
| Vibrational entropy (J/(K mol of atoms)) | supercell, mesh and strain | 20.69 − 20.68 | 0.01 |
| Vibrational entropy (J/(K mol of atoms)) | the potential against DFT | 1.5R × ln 0.97 | −0.38 |
| Static bulk modulus (GPa) | supercell, mesh and strain | 74.24 − 74.34 | −0.10 |
| Static bulk modulus (GPa) | the potential against DFT | 74.34 × (1/0.97 − 1) | 2.30 |
| Bulk modulus, quasi-harmonic over volume (GPa) | the fit's range | 75.13 − 73.90 | 1.23 |
| Bulk modulus, quasi-harmonic over volume (GPa) | the potential against DFT | 73.90 × (1/0.97 − 1) | 2.29 |

A value's bar is the root of the sum of the squares of its changes, and at least one in the last place that is printed.

## The polymorph's values

| At 300 K | Value | Error bar | The bar covers |
| --- | --- | --- | --- |
| Volume expansion, first order (10⁻⁶/K) | 14.2 | ±0.9 | supercell, mesh and strain; the two theories; the potential against DFT |
| Volume expansion, quasi-harmonic over volume (10⁻⁶/K) | 13.5 | ±0.9 | the two theories; the fit's range; the potential against DFT |
| Grüneisen parameter, αBV/Cv | 0.47 | ±0.02 | supercell, mesh and strain; the two theories; the potential against DFT |
| Cp (J/(K mol of atoms)) | 18.46 | ±0.01 | supercell, mesh and strain; the expansion's bar |
| Vibrational entropy (J/(K mol of atoms)) | 20.68 | ±0.38 | supercell, mesh and strain; the potential against DFT |
| Static bulk modulus (GPa) | 74.3 | ±2.3 | supercell, mesh and strain; the potential against DFT |
| Bulk modulus, quasi-harmonic over volume (GPa) | 73.9 | ±2.6 | the fit's range; the potential against DFT |
| Cp (J/(g K)) | 0.379 | ±0.001 | supercell, mesh and strain; the expansion's bar |
| Debye temperature of the hot limit, from the mean square frequency (K) | 921 | not calculated | nothing |

The linear expansion of S1 at 300 K, to first order and in 10⁻⁶/K, is:

| Run | Along a | Along b | Along c | Least principal value | Middle | Greatest |
| --- | --- | --- | --- | --- | --- | --- |
| Main | 8.8 | 8.7 | 0.6 | −1.5 | 5.2 | 10.5 |
| Repeated with other settings | 9.0 | 8.7 | 0.6 | −1.5 | 5.3 | 10.6 |

As a test, six supercells were drawn from the harmonic phonons' own distribution of displacements, with zero-point motion. This is the rms force that the harmonic constants miss in them, as a share of the whole, at the first of 100, 300 and 600 K where it passes 40%. The test's supercell is smaller than the phonons', and has harmonic constants of its own. A large share need not shift an element's mean frequency much.

| T (K) | All atoms of S1 | O | Se | Ta |
| --- | --- | --- | --- | --- |
| 300 | 45% | 52% | 26% | 26% |

No bar covers anharmonicity beyond the quasi-harmonic level or the functional's error. The test against DFT enters only as overall ratios of the forces in a fixed cell, and strains nothing, so the potential's error can be far over these bars, most of all in the bulk modulus. With the force constants interpolated between the supercell's own wave vectors, S1 has imaginary modes down to 0.67i THz, which are left out of any sum that meets them. At q = (−1/14, −1/14, 1/14) in the conventional cell's reciprocal axes, interpolation gives 0.67i THz, and a supercell that holds that wave vector gives 0.44 THz. So that mode is an artefact of the interpolation. False softness tends to overstate the atoms' thermal motion, and makes other values that hang on the lowest modes less sure. The potential has no spins, so magnetic order, its heat capacity and its coupling to the lattice are left out. In S1 45% of the rms force at 300 K isn't harmonic, so its values at that temperature and above are rough. No separate long-range electric term is added to the phonons, so the splitting of longitudinal from transverse optical modes is missing at Γ and rough near it. Values above room temperature assume that the phase survives.
